# Inelastic neutron scattering: MnAsTe4F, polymorph S1

The nominal charges in MnAsTe4F are Mn +4, As +5, Te -2 and F -1.

The phonons here are calculated in the learned interatomic potential that was used for the structure search.

A neutron that creates a phonon loses that phonon's energy, so the scattering at each momentum transfer Q maps the spectrum. For one mode of angular frequency ω and eigenvector e, the strength is |Σ b·exp(−Q·U·Q/2)·(Q·e)/√m|²·(n + 1)·ħ/(2ω). Σ runs over the primitive cell's N atoms, b is the natural element's coherent scattering length in pymatgen's table, U the atom's mean square displacement, m its mass and n the mode's occupation. The dynamical matrix is taken at Q with the atoms' positions in its phases, so e already holds the phase factor through which the atoms interfere. S(Q, E) is the sum of the strengths in an energy bin, averaged over the directions of Q, and divided by N and by the bin's width. Modes under 0.1 THz are left out.

## Polymorph S1

The phonons are the learned potential's, from a supercell of 196 atoms. In each of 40 shells of Q, 0.25 1/Å thick, 100 vectors were drawn at random. The table gives S(Q, E) in thousandths of fm² per meV and atom, averaged over ranges of Q in 1/Å. Empty rows are skipped. Below the optical modes the scattering comes from few of the vectors, and is the least sure. Warming fills the low modes, but its thermal factor also weakens every one-phonon line, so the warm spectrum can lie under the cold one at high energies.

| Energy (meV) | 20 K, Q 0 to 2 | 20 K, Q 2 to 4 | 20 K, Q 4 to 6 | 20 K, Q 6 to 8 | 20 K, Q 8 to 10 | 300 K, Q 2 to 10 |
| --- | --- | --- | --- | --- | --- | --- |
| 0.0 to 1.4 | 0.2 | 8.0 | 37.1 | 71.8 | 83.7 | 280.1 |
| 1.4 to 2.9 | 1.6 | 21.1 | 66.1 | 98.2 | 97.4 | 331.7 |
| 2.9 to 4.3 | 2.4 | 39.4 | 77.8 | 144.7 | 230.1 | 402.6 |
| 4.3 to 5.7 | 4.6 | 55.7 | 158.8 | 265.8 | 424.3 | 565.5 |
| 5.7 to 7.1 | 5.9 | 60.9 | 156.4 | 274.5 | 404.9 | 472.2 |
| 7.1 to 8.6 | 2.8 | 31.8 | 85.6 | 153.8 | 246.0 | 242.6 |
| 8.6 to 10.0 | 4.3 | 36.5 | 101.5 | 171.0 | 268.0 | 234.6 |
| 10.0 to 11.4 | 5.3 | 36.1 | 95.9 | 178.1 | 262.6 | 206.6 |
| 11.4 to 12.9 | 2.5 | 15.6 | 45.1 | 79.7 | 116.2 | 83.1 |
| 12.9 to 14.3 | 4.1 | 30.1 | 77.9 | 131.0 | 180.0 | 117.7 |
| 14.3 to 15.7 | 3.6 | 23.7 | 57.2 | 105.6 | 154.0 | 89.1 |
| 15.7 to 17.2 | 3.4 | 17.3 | 49.1 | 84.3 | 125.6 | 66.0 |
| 17.2 to 18.6 | 2.9 | 14.4 | 37.8 | 59.9 | 95.8 | 46.6 |
| 18.6 to 20.0 | 2.8 | 14.7 | 38.6 | 68.5 | 97.8 | 48.5 |
| 20.0 to 21.4 | 2.7 | 15.1 | 39.3 | 72.0 | 110.4 | 53.3 |
| 21.4 to 22.9 | 2.3 | 10.3 | 29.6 | 52.3 | 82.5 | 36.6 |
| 22.9 to 24.3 | 3.1 | 14.5 | 39.7 | 71.5 | 110.8 | 46.9 |
| 24.3 to 25.7 | 1.3 | 8.4 | 19.7 | 36.5 | 50.4 | 23.3 |
| 25.7 to 27.2 | 0.4 | 2.1 | 5.8 | 10.1 | 16.7 | 6.8 |
| 27.2 to 28.6 | 0.2 | 1.4 | 3.6 | 5.8 | 10.1 | 4.0 |
| 28.6 to 30.0 | 0.2 | 1.4 | 3.6 | 6.7 | 9.4 | 4.0 |
| 31.4 to 32.9 | 0.3 | 4.5 | 11.5 | 18.0 | 30.2 | 11.6 |
| 32.9 to 34.3 | 0.3 | 5.2 | 12.1 | 19.1 | 32.6 | 12.1 |
| 34.3 to 35.7 | 0.3 | 5.1 | 12.8 | 22.8 | 27.4 | 12.0 |
| 35.7 to 37.2 | 0.4 | 5.9 | 11.4 | 24.7 | 33.9 | 12.7 |
| 37.2 to 38.6 | 0.4 | 4.8 | 8.9 | 15.8 | 25.2 | 9.1 |
| 38.6 to 40.0 | 0.1 | 1.4 | 3.1 | 5.3 | 6.0 | 2.7 |
| 40.0 to 41.4 | 0.1 | 1.2 | 3.2 | 4.9 | 7.7 | 2.8 |
| 41.4 to 42.9 | 0.1 | 0.8 | 2.1 | 3.3 | 5.2 | 1.9 |
| 42.9 to 44.3 | 0.1 | 1.0 | 2.1 | 4.7 | 3.5 | 1.9 |
| 44.3 to 45.7 | 0.1 | 1.3 | 2.1 | 4.0 | 5.6 | 2.1 |
| 45.7 to 47.2 | 0.1 | 1.2 | 2.0 | 3.3 | 6.4 | 2.0 |
| 47.2 to 48.6 | 0.1 | 0.9 | 2.1 | 5.5 | 8.9 | 2.7 |
| 48.6 to 50.0 | 0.2 | 0.9 | 3.0 | 6.4 | 5.5 | 2.6 |
| 50.0 to 51.5 | 0.4 | 1.4 | 4.0 | 7.6 | 11.6 | 3.8 |
| 51.5 to 52.9 | 0.5 | 2.3 | 6.6 | 10.9 | 16.6 | 5.7 |
| 52.9 to 54.3 | 0.9 | 3.3 | 9.5 | 19.4 | 27.2 | 9.1 |
| 54.3 to 55.7 | 1.1 | 5.0 | 12.1 | 27.0 | 35.2 | 12.4 |

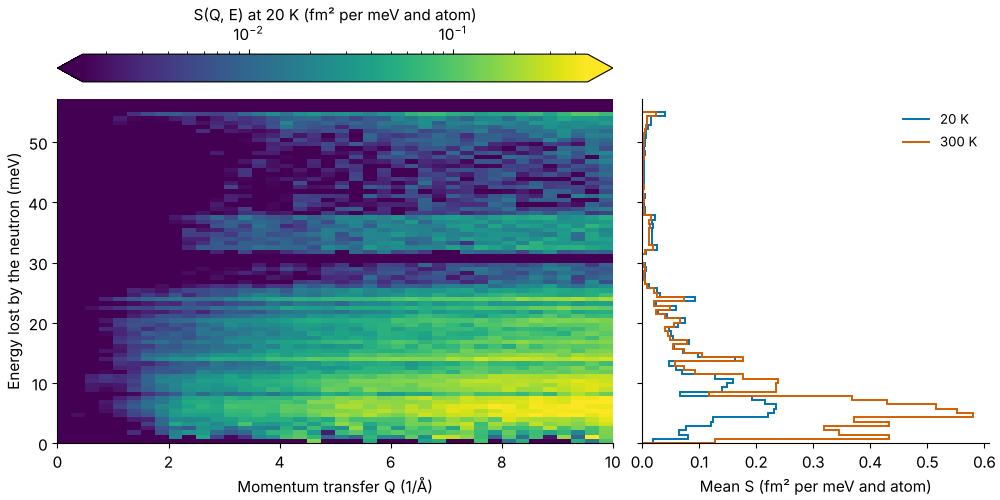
The coherent one-phonon scattering by a powder of S1 at 20 K (left, on a logarithmic scale), and its mean over Q from 2 to 10 1/Å at two temperatures (right). The speckle comes from sampling 100 vectors in each shell of Q.

These are the peaks of the mean spectrum at 20 K. A peak is a bin, 0.71 meV wide, that stands over three combined standard errors above the dip between it and any higher one. The search starts after the first bin that lies wholly above 0.1 THz, and at most the ten highest are listed.

| Energy (meV) | THz | S (fm² per meV and atom) | Standard error of S over ten batches of directions |
| --- | --- | --- | --- |
| 6.1 | 1.47 | 0.2338 | ±0.0053 |
| 10.4 | 2.51 | 0.1595 | ±0.0055 |
| 13.9 | 3.37 | 0.1622 | ±0.0038 |
| 16.8 | 4.06 | 0.0824 | ±0.0021 |
| 20.4 | 4.92 | 0.0750 | ±0.0019 |
| 22.5 | 5.44 | 0.0595 | ±0.0016 |
| 23.9 | 5.79 | 0.0935 | ±0.0021 |
| 32.5 | 7.86 | 0.0256 | ±0.0015 |
| 37.5 | 9.07 | 0.0230 | ±0.0010 |
| 54.7 | 13.22 | 0.0397 | ±0.0021 |

## Limits

As a test, six supercells were drawn from the harmonic phonons' own distribution of displacements, with zero-point motion. This is the rms force that the harmonic constants miss in them, as a share of the whole, at the first of 100, 300 and 600 K where it passes 40%. A large share need not shift an element's mean frequency much.

| T (K) | All atoms of S1 | F | Mn | As | Te |
| --- | --- | --- | --- | --- | --- |
| 600 | 44% | 52% | 53% | 34% | 39% |

The bars cover the sampling alone. Incoherent scattering, absorption, scattering by several phonons and the modes' widths are left out, as is which Q and E an instrument can reach. In S1 44% of the rms force at 600 K isn't harmonic, so its values at that temperature and above are rough. No separate long-range electric term is added to the phonons, so the splitting of longitudinal from transverse optical modes is missing at Γ and rough near it. The potential has no spins, and magnetic scattering is left out.
